# The search for the structures of Sr2HSN

The nominal charges in Sr2HSN are Sr +2, H +1, S -2 and N -3. A search relaxed 30607 starts, in cells of up to 60 atoms, and found 2401 distinct states, numbered from the lowest. These energies come from a learned interatomic potential, not from DFT, and are for static structures at zero pressure. They are in meV per atom above the lowest state. A structure is given by its space group, its conventional cell in Å and degrees, and one atom of each site, with its Wyckoff position and fractional coordinates. Wave vectors and meshes refer to the primitive cell that was calculated, which isn't always the one printed. An atom's neighbours are those within 1.2 times the distance of its nearest, with each distance scaled by the two atoms' covalent radii, and any within the sum of those radii.

## The course of the search

Of the states, 22 lie within 5 meV/atom of the lowest, 136 within 10, 475 within 25, 711 within 50 and 1509 within 100. After the first search, 3 more lineages each began from starts of their own, and then all were merged. Before the merger the first search ended at 0.0 meV/atom, and the others at 0.0, 0.0 and 0.0. Of the single starts from known types or random cells, 2 relaxed straight to the lowest state, or were merged with one that did; a search can also get there by changing other states. Within 50 meV/atom of it, starts reached 711 states, 420 of them only once and 73 twice. By the Chao1 estimate about 1189 more in that range were missed.

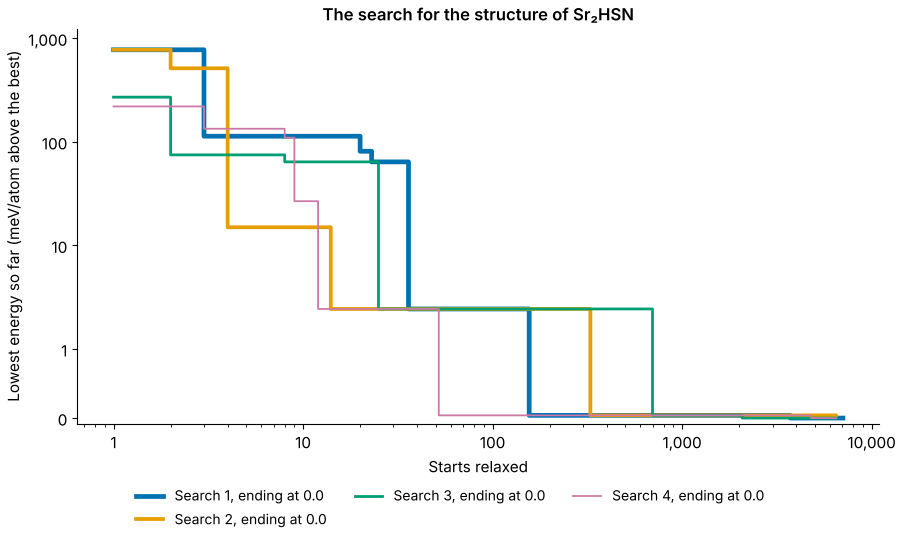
The lowest energy against the number of starts in 4 independent searches, which ended at 0.0, 0.0, 0.0 and 0.0 meV/atom above the lowest state. They were then merged, and 3,960 more starts, not shown, found nothing lower. The energy axis is linear up to 1 meV/atom and logarithmic above.

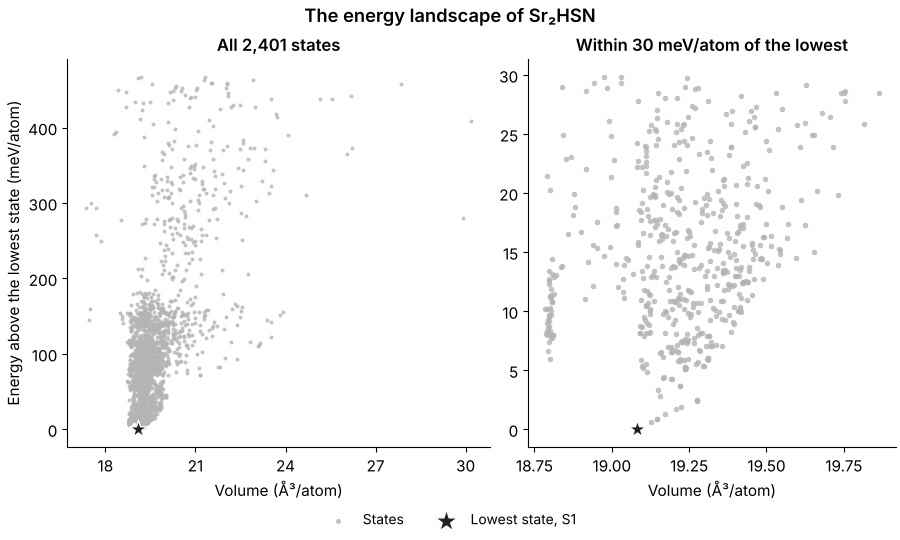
The energy and volume of the 2,401 states that the search relaxed fully, of which 532 lie within 30 meV/atom of the lowest. The lowest, S1, has space group Pnma and 19.08 Å³/atom. Only the lower starts were followed to the end, so high states are under-counted.

## The low-lying structures

S1, with 20 atoms in the cell that was calculated:
Pnma; a 15.978, b 4.002, c 5.967, α 90.0, β 90.0, γ 90.0
Sr 4c 0.705 0.750 0.348
Sr 4c 0.434 0.750 0.249
H 4c 0.343 0.250 0.087
S 4c 0.572 0.250 0.249
N 4c 0.315 0.250 0.244
Sr has 5 or 6 S/N at 2.45–3.00 Å; H has 1 N at 1.03 Å.
Volume 19.08 Å³/atom. Energy 0.0 meV/atom.
By those neighbours, the Sr polyhedra share corners and edges with one another and form a three-dimensional network; no two H share an anion. All the bonds between cations and anions together form a three-dimensional network.

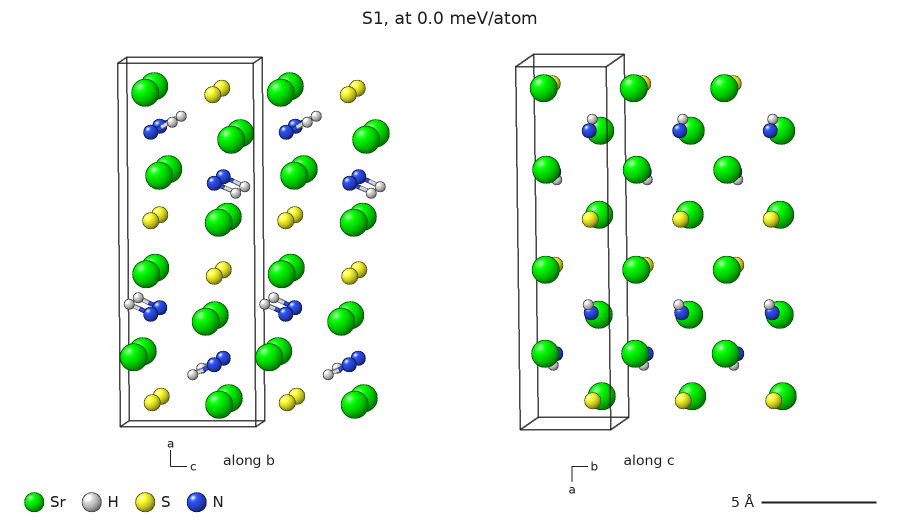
S1, at 0.0 meV/atom, seen along b (left) and along c (right), with its conventional cell outlined. The bonds of Sr are left out.

S2, with 30 atoms in the cell that was calculated:
Pmn21; a 4.002, b 23.968, c 5.968, α 90.0, β 90.0, γ 90.0
Sr 2a 0.000 0.956 0.973
Sr 2a 0.500 0.711 0.472
Sr 2a 0.000 0.803 0.876
Sr 2a 0.500 0.863 0.376
Sr 2a 0.000 0.622 0.974
Sr 2a 0.000 0.470 0.071
H 2a 0.000 0.772 0.311
H 2a 0.500 0.895 0.811
H 2a 0.000 0.438 0.636
S 2a 0.000 0.619 0.472
S 2a 0.000 0.952 0.475
S 2a 0.500 0.715 0.975
N 2a 0.000 0.790 0.468
N 2a 0.500 0.877 0.968
N 2a 0.000 0.457 0.479
Sr has 5 or 6 S/N at 2.45–3.00 Å; H has 1 N at 1.03 Å.
Volume 19.08 Å³/atom. Energy 0.0 meV/atom.
By those neighbours, the Sr polyhedra share corners and edges with one another and form a three-dimensional network; no two H share an anion. All the bonds between cations and anions together form a three-dimensional network.

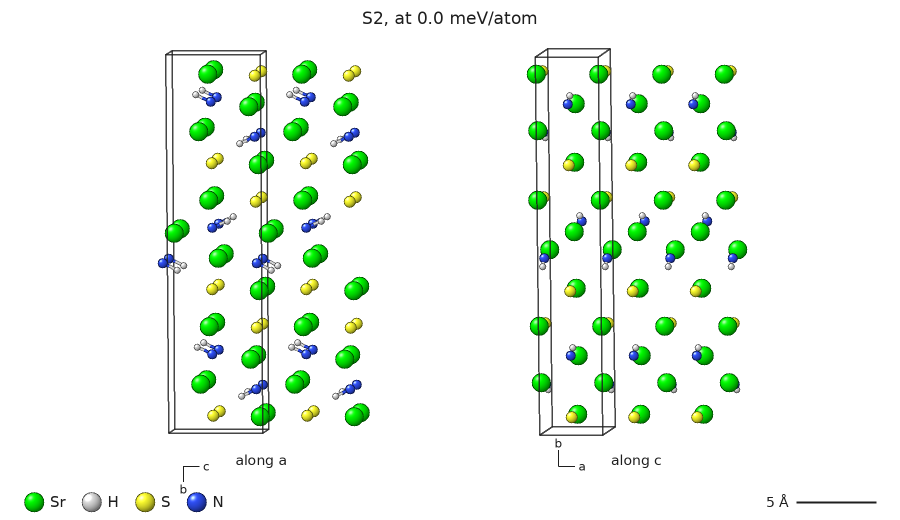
S2, at 0.0 meV/atom, seen along a (left) and along c (right), with its conventional cell outlined. The bonds of Sr are left out.

S3, with 40 atoms in the cell that was calculated:
Pmn21; a 4.002, b 31.952, c 5.968, α 90.0, β 90.0, γ 90.0
Sr 2a 0.000 0.842 0.557
Sr 2a 0.500 0.408 0.058
Sr 2a 0.500 0.658 0.058
Sr 2a 0.000 0.478 0.655
Sr 2a 0.000 0.727 0.655
Sr 2a 0.500 0.772 0.154
Sr 2a 0.500 0.908 0.055
Sr 2a 0.000 0.978 0.458
H 2a 0.000 0.704 0.219
H 2a 0.000 0.454 0.219
H 2a 0.500 0.796 0.719
H 2a 0.000 0.954 0.893
S 2a 0.500 0.411 0.555
S 2a 0.500 0.661 0.555
S 2a 0.000 0.839 0.055
S 2a 0.500 0.911 0.557
N 2a 0.000 0.717 0.062
N 2a 0.000 0.467 0.062
N 2a 0.500 0.783 0.562
N 2a 0.000 0.967 0.050
Sr has 5 or 6 S/N at 2.45–3.00 Å; H has 1 N at 1.03 Å.
Volume 19.08 Å³/atom. Energy 0.0 meV/atom.
By those neighbours, the Sr polyhedra share corners and edges with one another and form a three-dimensional network; no two H share an anion. All the bonds between cations and anions together form a three-dimensional network.

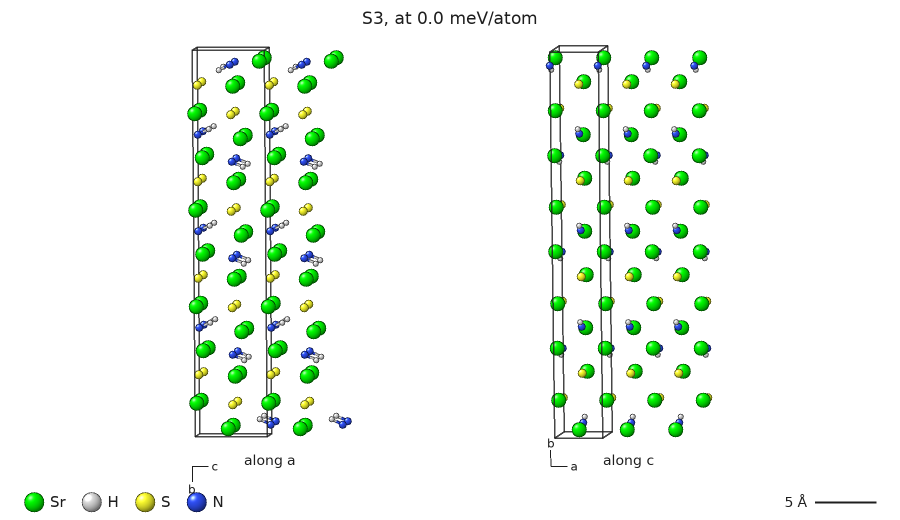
S3, at 0.0 meV/atom, seen along a (left) and along c (right), with its conventional cell outlined. The bonds of Sr are left out.

S4, with 10 atoms in the cell that was calculated:
Pmn21; a 4.002, b 7.988, c 5.968, α 90.0, β 90.0, γ 90.0
Sr 2a 0.000 0.633 0.512
Sr 2a 0.000 0.090 0.415
H 2a 0.000 0.185 0.850
S 2a 0.500 0.356 0.514
N 2a 0.000 0.131 0.007
Sr has 5 or 6 S/N at 2.45–3.00 Å; H has 1 N at 1.03 Å.
Volume 19.08 Å³/atom. Energy 0.0 meV/atom.
By those neighbours, the Sr polyhedra share corners and edges with one another and form a three-dimensional network; no two H share an anion. All the bonds between cations and anions together form a three-dimensional network.

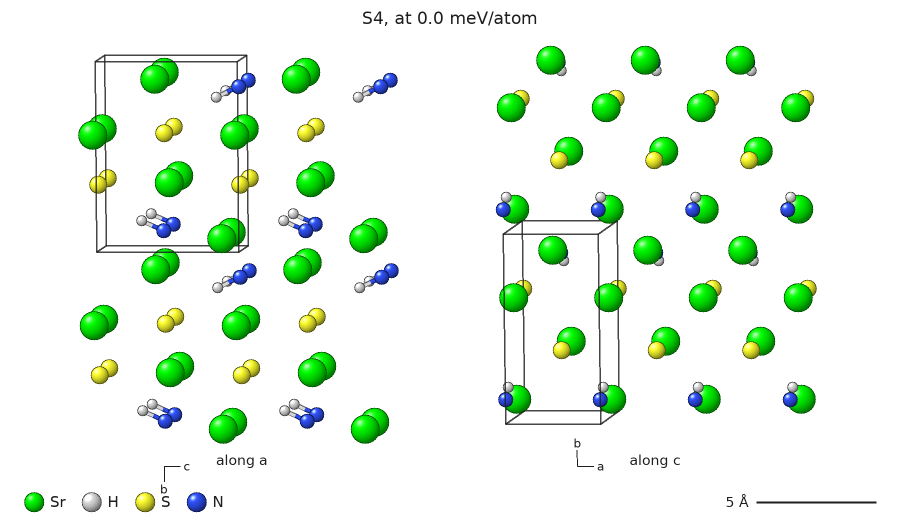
S4, at 0.0 meV/atom, seen along a (left) and along c (right), with its conventional cell outlined. The bonds of Sr are left out.

S5, with 40 atoms in the cell that was calculated:
Pm; a 5.969, b 4.007, c 31.997, α 90.0, β 91.4, γ 90.0
Sr 1b 0.760 0.500 0.034
Sr 1a 0.187 0.000 0.469
Sr 1a 0.284 0.000 0.218
Sr 1b 0.790 0.500 0.284
Sr 1b 0.771 0.500 0.400
Sr 1b 0.872 0.500 0.149
Sr 1a 0.206 0.000 0.353
Sr 1a 0.366 0.000 0.104
Sr 1b 0.695 0.500 0.535
Sr 1a 0.249 0.000 0.968
Sr 1a 0.219 0.000 0.719
Sr 1b 0.725 0.500 0.785
Sr 1b 0.643 0.500 0.899
Sr 1b 0.807 0.500 0.649
Sr 1a 0.137 0.000 0.854
Sr 1a 0.301 0.000 0.604
H 1b 0.440 0.500 0.172
H 1b 0.340 0.500 0.423
H 1a 0.927 0.000 0.080
H 1a 0.637 0.000 0.330
H 1b 0.375 0.500 0.673
H 1b 0.082 0.500 0.923
H 1a 0.862 0.000 0.581
H 1a 0.570 0.000 0.830
S 1a 0.683 0.000 0.466
S 1a 0.782 0.000 0.215
S 1b 0.293 0.500 0.287
S 1b 0.258 0.500 0.037
S 1a 0.751 0.000 0.965
S 1a 0.716 0.000 0.716
S 1b 0.228 0.500 0.788
S 1b 0.193 0.500 0.538
N 1b 0.281 0.500 0.159
N 1b 0.180 0.500 0.410
N 1a 0.772 0.000 0.094
N 1a 0.796 0.000 0.343
N 1b 0.216 0.500 0.659
N 1b 0.237 0.500 0.909
N 1a 0.707 0.000 0.594
N 1a 0.728 0.000 0.844
Sr has 5 or 6 S/N at 2.45–3.01 Å; H has 1 N at 1.03 Å.
Volume 19.13 Å³/atom. Energy +0.7 meV/atom.
By those neighbours, the Sr polyhedra share corners and edges with one another and form a three-dimensional network; no two H share an anion. All the bonds between cations and anions together form a three-dimensional network.

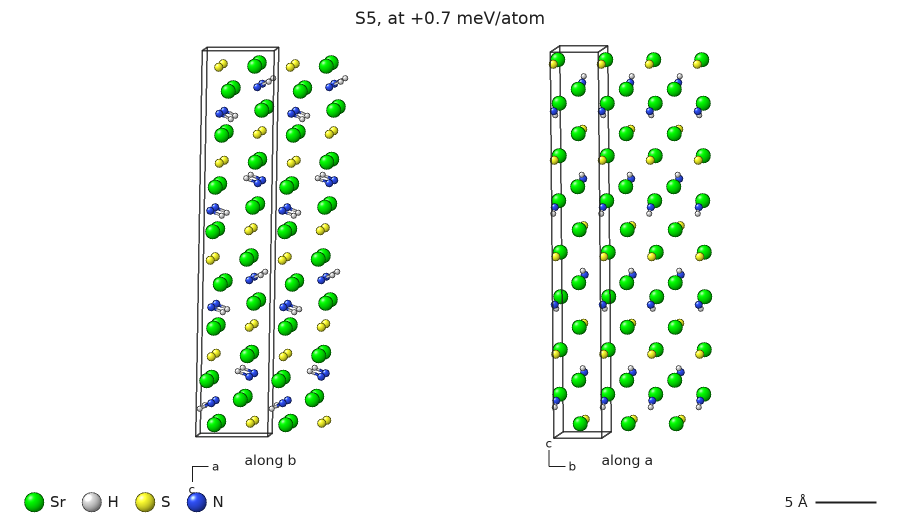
S5, at +0.7 meV/atom, seen along b (left) and along a (right), with its conventional cell outlined. The bonds of Sr are left out.

S6, with 30 atoms in the cell that was calculated:
P21/m; a 5.970, b 4.009, c 24.014, α 90.0, β 91.9, γ 90.0
Sr 2e 0.743 0.250 0.956
Sr 2e 0.212 0.750 0.712
Sr 2e 0.627 0.250 0.804
Sr 2e 0.135 0.750 0.864
Sr 2e 0.703 0.250 0.623
Sr 2e 0.716 0.250 0.469
H 2e 0.059 0.250 0.772
H 2e 0.575 0.750 0.895
H 2e 0.146 0.250 0.438
S 2e 0.715 0.750 0.715
S 2e 0.245 0.250 0.952
S 2e 0.800 0.750 0.380
N 2e 0.218 0.250 0.790
N 2e 0.729 0.750 0.877
N 2e 0.306 0.250 0.456
Sr has 5 or 6 S/N at 2.45–3.01 Å; H has 1 N at 1.03 Å.
Volume 19.15 Å³/atom. Energy +0.9 meV/atom.
By those neighbours, the Sr polyhedra share corners and edges with one another and form a three-dimensional network; no two H share an anion. All the bonds between cations and anions together form a three-dimensional network.

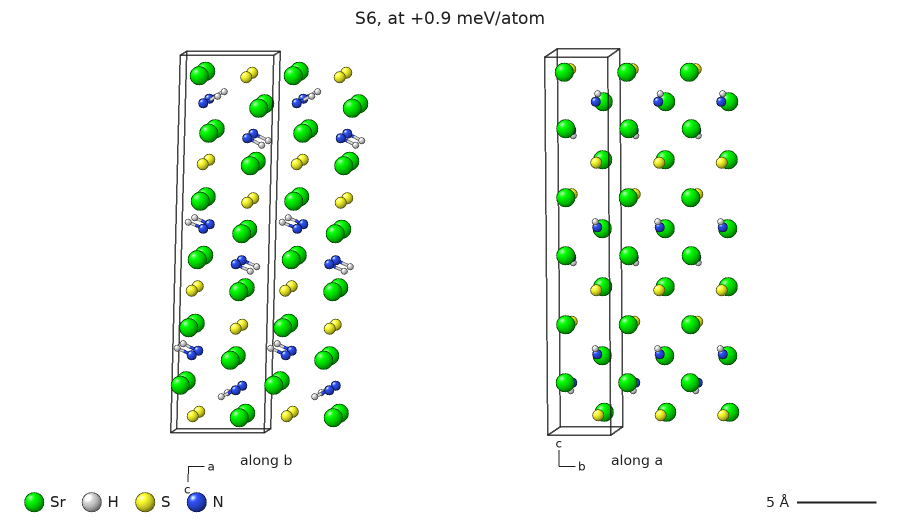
S6, at +0.9 meV/atom, seen along b (left) and along a (right), with its conventional cell outlined. The bonds of Sr are left out.

S7, with 30 atoms in the cell that was calculated:
Pm; a 5.970, b 4.009, c 24.012, α 90.0, β 91.9, γ 90.0
Sr 1a 0.990 0.000 0.043
Sr 1b 0.522 0.500 0.287
Sr 1a 0.913 0.000 0.195
Sr 1b 0.405 0.500 0.135
Sr 1a 0.033 0.000 0.376
Sr 1b 0.439 0.500 0.622
Sr 1a 0.020 0.000 0.530
Sr 1b 0.453 0.500 0.467
Sr 1a 0.948 0.000 0.710
Sr 1b 0.479 0.500 0.954
Sr 1a 0.870 0.000 0.862
Sr 1b 0.363 0.500 0.802
H 1a 0.353 0.000 0.227
H 1b 0.837 0.500 0.103
H 1a 0.590 0.000 0.561
H 1b 0.883 0.500 0.437
H 1a 0.310 0.000 0.894
H 1b 0.794 0.500 0.771
S 1b 0.024 0.500 0.284
S 1a 0.493 0.000 0.047
S 1b 0.936 0.500 0.618
S 1a 0.537 0.000 0.379
S 1b 0.981 0.500 0.951
S 1a 0.451 0.000 0.714
N 1a 0.507 0.000 0.208
N 1b 0.996 0.500 0.122
N 1a 0.430 0.000 0.543
N 1b 0.043 0.500 0.454
N 1a 0.465 0.000 0.876
N 1b 0.954 0.500 0.789
Sr has 5 or 6 S/N at 2.45–3.01 Å; H has 1 N at 1.03 Å.
Volume 19.14 Å³/atom. Energy +0.9 meV/atom.
By those neighbours, the Sr polyhedra share corners and edges with one another and form a three-dimensional network; no two H share an anion. All the bonds between cations and anions together form a three-dimensional network.

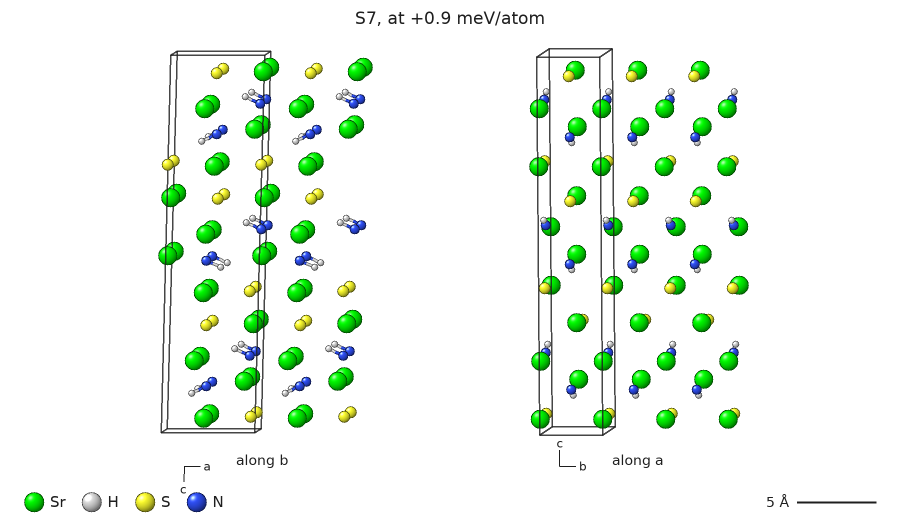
S7, at +0.9 meV/atom, seen along b (left) and along a (right), with its conventional cell outlined. The bonds of Sr are left out.

S8, with 20 atoms in the cell that was calculated:
Pm; a 5.971, b 4.012, c 16.027, α 90.0, β 92.8, γ 90.0
Sr 1a 0.964 0.000 0.851
Sr 1b 0.416 0.500 0.485
Sr 1a 0.902 0.000 0.352
Sr 1b 0.477 0.500 0.214
Sr 1b 0.349 0.500 0.713
Sr 1b 0.481 0.500 0.984
Sr 1a 0.906 0.000 0.121
Sr 1a 0.838 0.000 0.623
H 1a 0.267 0.000 0.575
H 1b 0.791 0.500 0.760
H 1b 0.049 0.500 0.261
H 1a 0.335 0.000 0.075
S 1a 0.466 0.000 0.845
S 1a 0.398 0.000 0.347
S 1b 0.985 0.500 0.989
S 1b 0.919 0.500 0.490
N 1a 0.427 0.000 0.603
N 1a 0.496 0.000 0.101
N 1b 0.945 0.500 0.733
N 1b 0.888 0.500 0.234
Sr has 5 or 6 S/N at 2.45–3.01 Å; H has 1 N at 1.03 Å.
Volume 19.17 Å³/atom. Energy +1.3 meV/atom.
By those neighbours, the Sr polyhedra share corners and edges with one another and form a three-dimensional network; no two H share an anion. All the bonds between cations and anions together form a three-dimensional network.

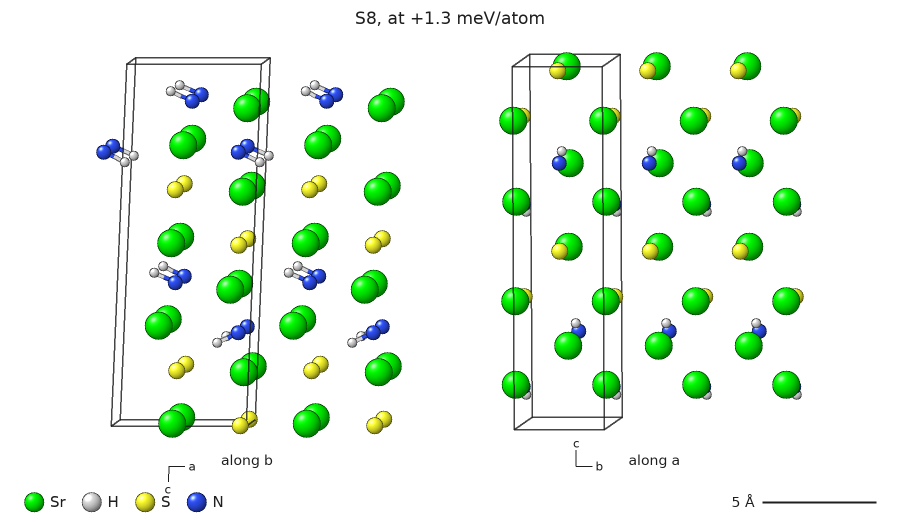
S8, at +1.3 meV/atom, seen along b (left) and along a (right), with its conventional cell outlined. The bonds of Sr are left out.

S9, with 30 atoms in the cell that was calculated:
Pm; a 5.974, b 4.015, c 24.079, α 90.0, β 93.7, γ 90.0
Sr 1b 0.934 0.500 0.047
Sr 1a 0.498 0.000 0.291
Sr 1b 0.877 0.500 0.199
Sr 1a 0.361 0.000 0.139
Sr 1b 0.021 0.500 0.379
Sr 1a 0.457 0.000 0.625
Sr 1b 0.027 0.500 0.533
Sr 1a 0.451 0.000 0.471
Sr 1b 0.977 0.500 0.713
Sr 1a 0.414 0.000 0.959
Sr 1b 0.984 0.500 0.867
Sr 1a 0.408 0.000 0.805
H 1b 0.321 0.500 0.231
H 1a 0.789 0.000 0.107
H 1b 0.600 0.500 0.564
H 1a 0.878 0.000 0.440
H 1b 0.557 0.500 0.898
H 1a 0.834 0.000 0.774
S 1a 0.000 0.000 0.287
S 1b 0.437 0.500 0.051
S 1a 0.953 0.000 0.621
S 1b 0.525 0.500 0.383
S 1a 0.910 0.000 0.955
S 1b 0.481 0.500 0.717
N 1b 0.473 0.500 0.212
N 1a 0.950 0.000 0.126
N 1b 0.438 0.500 0.546
N 1a 0.040 0.000 0.458
N 1b 0.395 0.500 0.880
N 1a 0.997 0.000 0.792
Sr has 5 or 6 S/N at 2.45–3.01 Å; H has 1 N at 1.03 Å.
Volume 19.21 Å³/atom. Energy +1.7 meV/atom.
By those neighbours, the Sr polyhedra share corners and edges with one another and form a three-dimensional network; no two H share an anion. All the bonds between cations and anions together form a three-dimensional network.

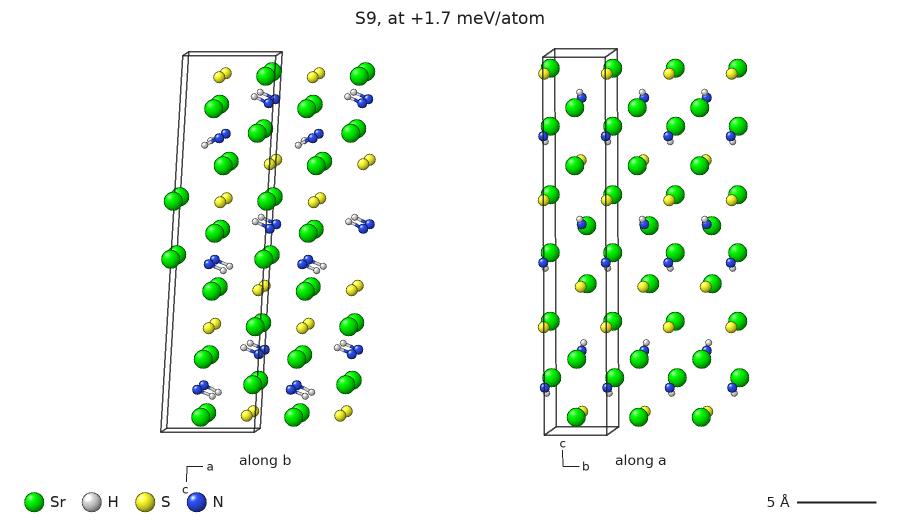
S9, at +1.7 meV/atom, seen along b (left) and along a (right), with its conventional cell outlined. The bonds of Sr are left out.

S10, with 40 atoms in the cell that was calculated:
Pm; a 5.974, b 4.016, c 32.059, α 90.0, β 91.4, γ 90.0
Sr 1b 0.826 0.500 0.052
Sr 1a 0.335 0.000 0.118
Sr 1a 0.430 0.000 0.868
Sr 1b 0.859 0.500 0.301
Sr 1b 0.970 0.500 0.436
Sr 1b 0.941 0.500 0.187
Sr 1a 0.411 0.000 0.983
Sr 1a 0.509 0.000 0.733
Sr 1b 0.019 0.500 0.551
Sr 1a 0.528 0.000 0.618
Sr 1a 0.368 0.000 0.367
Sr 1b 0.925 0.500 0.802
Sr 1b 0.846 0.500 0.937
Sr 1b 0.944 0.500 0.686
Sr 1a 0.417 0.000 0.483
Sr 1a 0.447 0.000 0.232
H 1b 0.502 0.500 0.163
H 1b 0.532 0.500 0.413
H 1a 0.078 0.000 0.756
H 1a 0.979 0.000 0.006
H 1b 0.375 0.500 0.663
H 1b 0.277 0.500 0.914
H 1a 0.014 0.000 0.256
H 1a 0.855 0.000 0.505
S 1a 0.833 0.000 0.121
S 1a 0.934 0.000 0.870
S 1b 0.356 0.500 0.298
S 1b 0.323 0.500 0.049
S 1a 0.032 0.000 0.620
S 1a 0.865 0.000 0.370
S 1b 0.421 0.500 0.799
S 1b 0.522 0.500 0.549
N 1b 0.347 0.500 0.177
N 1b 0.377 0.500 0.426
N 1a 0.918 0.000 0.743
N 1a 0.820 0.000 0.993
N 1b 0.535 0.500 0.676
N 1b 0.437 0.500 0.927
N 1a 0.855 0.000 0.242
N 1a 0.011 0.000 0.492
Sr has 5 or 6 S/N at 2.45–3.01 Å; H has 1 N at 1.03 Å.
Volume 19.22 Å³/atom. Energy +1.9 meV/atom.
By those neighbours, the Sr polyhedra share corners and edges with one another and form a three-dimensional network; no two H share an anion. All the bonds between cations and anions together form a three-dimensional network.

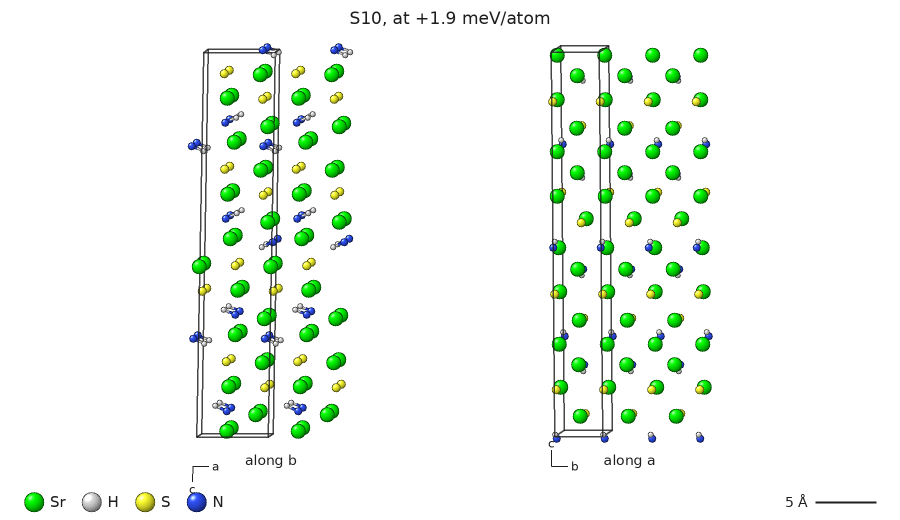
S10, at +1.9 meV/atom, seen along b (left) and along a (right), with its conventional cell outlined. The bonds of Sr are left out.

S11, with 10 atoms in the cell that was calculated:
P21/m; a 5.978, b 4.021, c 8.057, α 90.0, β 95.6, γ 90.0
Sr 2e 0.734 0.250 0.367
Sr 2e 0.708 0.250 0.907
H 2e 0.869 0.750 0.185
S 2e 0.770 0.750 0.643
N 2e 0.704 0.750 0.132
Sr has 5 or 6 S/N at 2.45–3.01 Å; H has 1 N at 1.03 Å.
Volume 19.27 Å³/atom. Energy +2.4 meV/atom.
By those neighbours, the Sr polyhedra share corners and edges with one another and form a three-dimensional network; no two H share an anion. All the bonds between cations and anions together form a three-dimensional network.

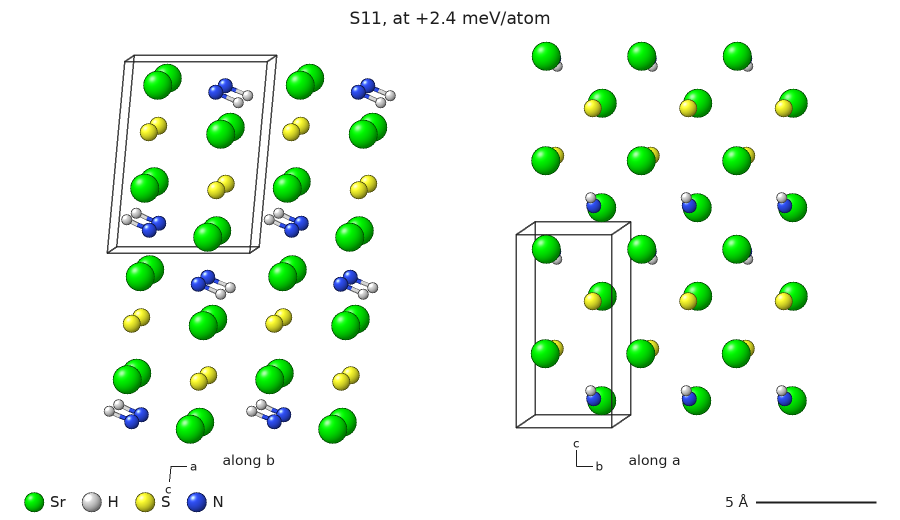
S11, at +2.4 meV/atom, seen along b (left) and along a (right), with its conventional cell outlined. The bonds of Sr are left out.

S12, with 30 atoms in the cell that was calculated:
Pm; a 5.978, b 4.021, c 24.069, α 90.0, β 91.9, γ 90.0
Sr 1b 0.158 0.500 0.289
Sr 1a 0.669 0.000 0.377
Sr 1b 0.172 0.500 0.135
Sr 1a 0.723 0.000 0.531
Sr 1b 0.246 0.500 0.956
Sr 1a 0.754 0.000 0.044
Sr 1b 0.260 0.500 0.802
Sr 1a 0.740 0.000 0.198
Sr 1b 0.329 0.500 0.622
Sr 1a 0.841 0.000 0.711
Sr 1b 0.275 0.500 0.469
Sr 1a 0.828 0.000 0.864
H 1b 0.603 0.500 0.105
H 1a 0.162 0.000 0.561
H 1b 0.691 0.500 0.772
H 1a 0.309 0.000 0.228
H 1b 0.836 0.500 0.438
H 1a 0.397 0.000 0.895
S 1a 0.166 0.000 0.381
S 1b 0.654 0.500 0.286
S 1a 0.258 0.000 0.047
S 1b 0.742 0.500 0.952
S 1a 0.345 0.000 0.714
S 1b 0.832 0.500 0.619
N 1b 0.763 0.500 0.122
N 1a 0.318 0.000 0.544
N 1b 0.851 0.500 0.789
N 1a 0.149 0.000 0.211
N 1b 0.680 0.500 0.456
N 1a 0.237 0.000 0.877
Sr has 5 or 6 S/N at 2.45–3.01 Å; H has 1 N at 1.03 Å.
Volume 19.27 Å³/atom. Energy +2.4 meV/atom.
By those neighbours, the Sr polyhedra share corners and edges with one another and form a three-dimensional network; no two H share an anion. All the bonds between cations and anions together form a three-dimensional network.

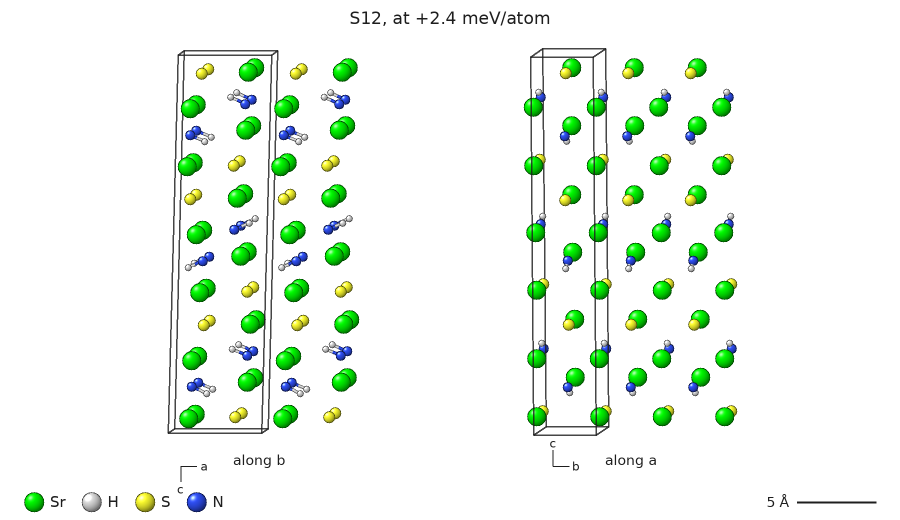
S12, at +2.4 meV/atom, seen along b (left) and along a (right), with its conventional cell outlined. The bonds of Sr are left out.

S13, with 20 atoms in the cell that was calculated:
Pnma; a 16.041, b 4.021, c 5.978, α 90.0, β 90.0, γ 90.0
Sr 4c 0.184 0.750 0.687
Sr 4c 0.047 0.250 0.280
H 4c 0.407 0.750 0.345
S 4c 0.179 0.750 0.183
N 4c 0.434 0.750 0.187
Sr has 5 or 6 S/N at 2.45–3.01 Å; H has 1 N at 1.03 Å.
Volume 19.28 Å³/atom. Energy +2.5 meV/atom.
By those neighbours, the Sr polyhedra share corners and edges with one another and form a three-dimensional network; no two H share an anion. All the bonds between cations and anions together form a three-dimensional network.

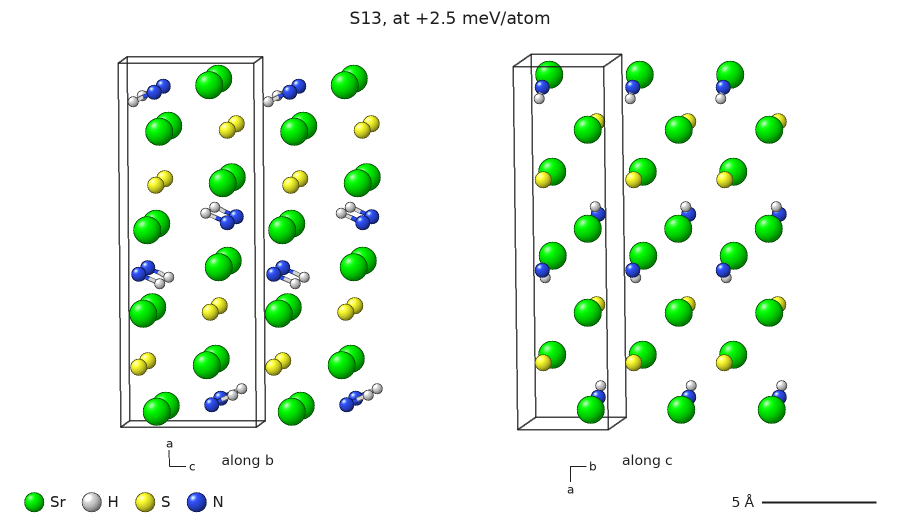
S13, at +2.5 meV/atom, seen along b (left) and along c (right), with its conventional cell outlined. The bonds of Sr are left out.

S14, with 60 atoms in the cell that was calculated:
Pm; a 5.977, b 8.003, c 24.029, α 90.0, β 90.8, γ 90.0
Sr 2c 0.033 0.750 0.958
Sr 1b 0.521 0.500 0.714
Sr 2c 0.119 0.750 0.806
Sr 1b 0.623 0.500 0.866
Sr 2c 0.013 0.750 0.624
Sr 1b 0.554 0.500 0.380
Sr 2c 0.968 0.752 0.469
Sr 1b 0.567 0.500 0.536
Sr 2c 0.053 0.750 0.290
Sr 1b 0.538 0.500 0.046
Sr 2c 0.140 0.750 0.138
Sr 1b 0.643 0.500 0.199
Sr 1a 0.517 0.000 0.714
Sr 1a 0.624 0.000 0.866
Sr 1a 0.555 0.000 0.380
Sr 1a 0.445 0.000 0.533
Sr 1a 0.538 0.000 0.046
Sr 1a 0.643 0.000 0.199
H 2c 0.682 0.751 0.775
H 1b 0.190 0.500 0.897
H 2c 0.401 0.745 0.442
H 1b 0.142 0.500 0.554
H 2c 0.702 0.750 0.107
H 1b 0.210 0.500 0.230
H 1a 0.190 0.000 0.897
H 1a 0.873 0.000 0.555
H 1a 0.210 0.000 0.230
S 2c 0.512 0.752 0.623
S 2c 0.530 0.750 0.955
S 1b 0.057 0.500 0.382
S 1b 0.019 0.500 0.717
S 1b 0.035 0.500 0.050
S 2c 0.550 0.750 0.287
S 1a 0.060 0.000 0.382
S 1a 0.014 0.000 0.717
S 1a 0.035 0.000 0.050
N 2c 0.527 0.750 0.793
N 1b 0.031 0.500 0.879
N 2c 0.561 0.751 0.459
N 1b 0.973 0.500 0.545
N 2c 0.546 0.750 0.125
N 1b 0.052 0.500 0.212
N 1a 0.032 0.000 0.879
N 1a 0.040 0.000 0.544
N 1a 0.052 0.000 0.212
Sr has 5 or 6 S/N at 2.43–3.01 Å; H has 1 N at 1.03 Å.
Volume 19.16 Å³/atom. Energy +2.9 meV/atom.
By those neighbours, the Sr polyhedra share corners and edges with one another and form a three-dimensional network; no two H share an anion. All the bonds between cations and anions together form a three-dimensional network.

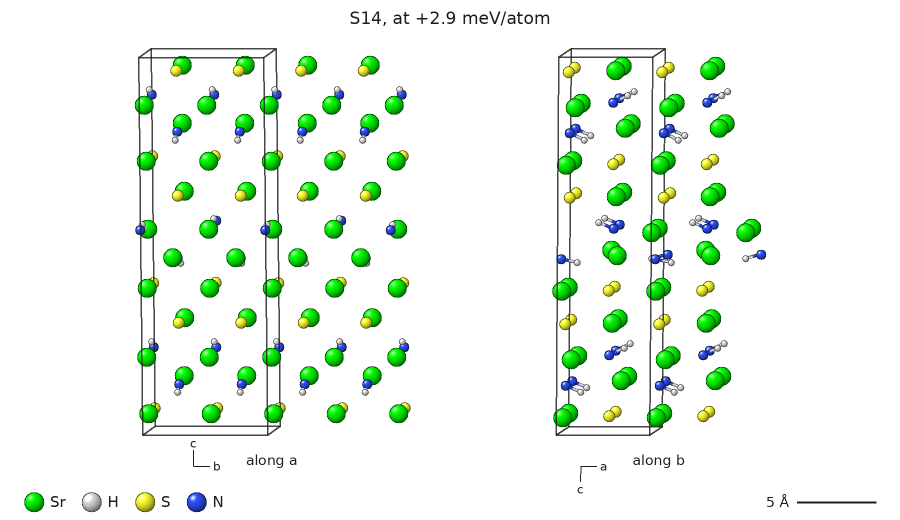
S14, at +2.9 meV/atom, seen along a (left) and along b (right), with its conventional cell outlined. The bonds of Sr are left out.

S15, with 60 atoms in the cell that was calculated:
Pm; a 5.984, b 4.006, c 47.928, α 90.0, β 90.4, γ 90.0
Sr 1b 0.071 0.500 0.979
Sr 1a 0.698 0.000 0.681
Sr 1a 0.564 0.000 0.857
Sr 1b 0.065 0.500 0.811
Sr 1b 0.092 0.500 0.731
Sr 1b 0.972 0.500 0.902
Sr 1a 0.645 0.000 0.768
Sr 1a 0.473 0.000 0.933
Sr 1b 0.196 0.500 0.654
Sr 1a 0.597 0.000 0.356
Sr 1a 0.604 0.000 0.524
Sr 1b 0.105 0.500 0.478
Sr 1b 0.196 0.500 0.402
Sr 1b 0.024 0.500 0.567
Sr 1a 0.697 0.000 0.433
Sr 1a 0.578 0.000 0.604
Sr 1b 0.091 0.500 0.312
Sr 1a 0.577 0.000 0.023
Sr 1a 0.584 0.000 0.190
Sr 1b 0.084 0.500 0.145
Sr 1b 0.177 0.500 0.069
Sr 1b 0.989 0.500 0.236
Sr 1a 0.679 0.000 0.099
Sr 1a 0.491 0.000 0.266
H 1b 0.406 0.500 0.887
H 1a 0.256 0.000 0.699
H 1a 0.909 0.000 0.948
H 1a 0.213 0.000 0.777
H 1b 0.456 0.500 0.558
H 1b 0.759 0.500 0.387
H 1b 0.751 0.500 0.635
H 1a 0.263 0.000 0.448
H 1b 0.425 0.500 0.220
H 1b 0.739 0.500 0.053
H 1a 0.929 0.000 0.282
H 1a 0.243 0.000 0.115
S 1b 0.586 0.500 0.725
S 1a 0.066 0.000 0.858
S 1b 0.560 0.500 0.811
S 1b 0.574 0.500 0.977
S 1a 0.080 0.000 0.610
S 1a 0.094 0.000 0.358
S 1a 0.109 0.000 0.524
S 1b 0.603 0.500 0.477
S 1a 0.074 0.000 0.025
S 1a 0.087 0.000 0.191
S 1b 0.581 0.500 0.144
S 1b 0.594 0.500 0.310
N 1b 0.563 0.500 0.896
N 1a 0.099 0.000 0.690
N 1a 0.066 0.000 0.939
N 1a 0.045 0.000 0.771
N 1b 0.624 0.500 0.564
N 1b 0.603 0.500 0.396
N 1a 0.106 0.000 0.439
N 1b 0.596 0.500 0.645
N 1b 0.582 0.500 0.229
N 1b 0.583 0.500 0.063
N 1a 0.085 0.000 0.272
N 1a 0.086 0.000 0.106
Sr has 5 or 6 S/N at 2.40–3.04 Å; H has 1 N at 1.03 Å.
Volume 19.15 Å³/atom. Energy +3.3 meV/atom.
By those neighbours, the Sr polyhedra share corners and edges with one another and form a three-dimensional network; no two H share an anion. All the bonds between cations and anions together form a three-dimensional network.

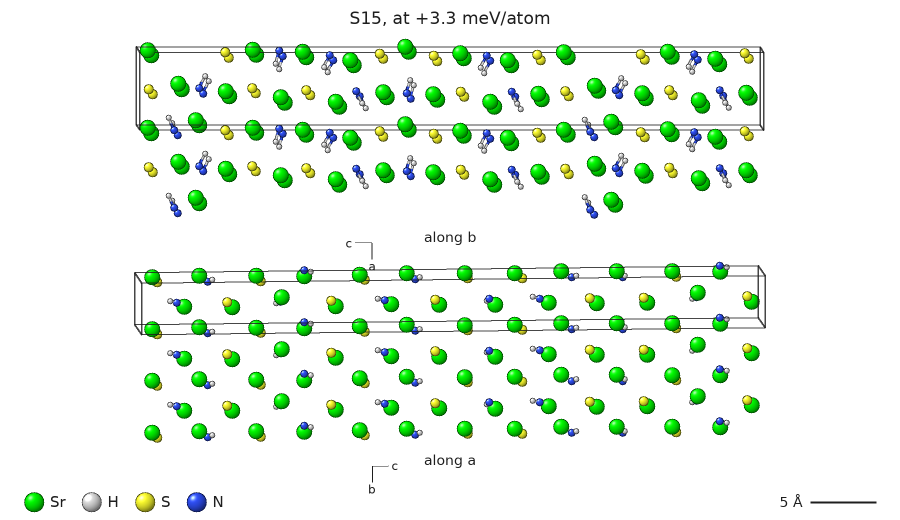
S15, at +3.3 meV/atom, seen along b (above) and along a (below), with its conventional cell outlined. The bonds of Sr are left out.

S16, with 60 atoms in the cell that was calculated:
Pm; a 5.980, b 8.016, c 24.061, α 90.0, β 91.0, γ 90.0
Sr 2c 0.729 0.750 0.955
Sr 1b 0.212 0.500 0.711
Sr 2c 0.622 0.750 0.803
Sr 1b 0.126 0.500 0.863
Sr 2c 0.709 0.750 0.623
Sr 1b 0.317 0.500 0.378
Sr 2c 0.730 0.750 0.469
Sr 1b 0.295 0.500 0.532
Sr 2c 0.811 0.750 0.288
Sr 1b 0.238 0.500 0.044
Sr 2c 0.836 0.748 0.133
Sr 1b 0.368 0.500 0.197
Sr 1a 0.212 0.000 0.711
Sr 1a 0.126 0.000 0.863
Sr 1a 0.314 0.000 0.378
Sr 1a 0.295 0.000 0.532
Sr 1a 0.239 0.000 0.044
Sr 1a 0.245 0.000 0.200
H 2c 0.056 0.750 0.772
H 1b 0.564 0.500 0.894
H 2c 0.163 0.748 0.439
H 1b 0.863 0.500 0.561
H 2c 0.400 0.755 0.106
H 1b 0.942 0.500 0.219
H 1a 0.564 0.000 0.894
H 1a 0.863 0.000 0.562
H 1a 0.673 0.000 0.218
S 1b 0.715 0.500 0.715
S 2c 0.231 0.750 0.952
S 1b 0.822 0.500 0.380
S 2c 0.205 0.750 0.620
S 1b 0.734 0.500 0.046
S 2c 0.311 0.748 0.287
S 1a 0.715 0.000 0.715
S 1a 0.816 0.000 0.380
S 1a 0.736 0.000 0.046
N 2c 0.214 0.750 0.790
N 1b 0.720 0.500 0.876
N 2c 0.321 0.750 0.456
N 1b 0.703 0.500 0.544
N 2c 0.242 0.749 0.123
N 1b 0.774 0.500 0.208
N 1a 0.720 0.000 0.876
N 1a 0.704 0.000 0.544
N 1a 0.841 0.000 0.209
Sr has 5 or 6 S/N at 2.43–3.02 Å; H has 1 N at 1.03 Å.
Volume 19.22 Å³/atom. Energy +3.7 meV/atom.
By those neighbours, the Sr polyhedra share corners and edges with one another and form a three-dimensional network; no two H share an anion. All the bonds between cations and anions together form a three-dimensional network.

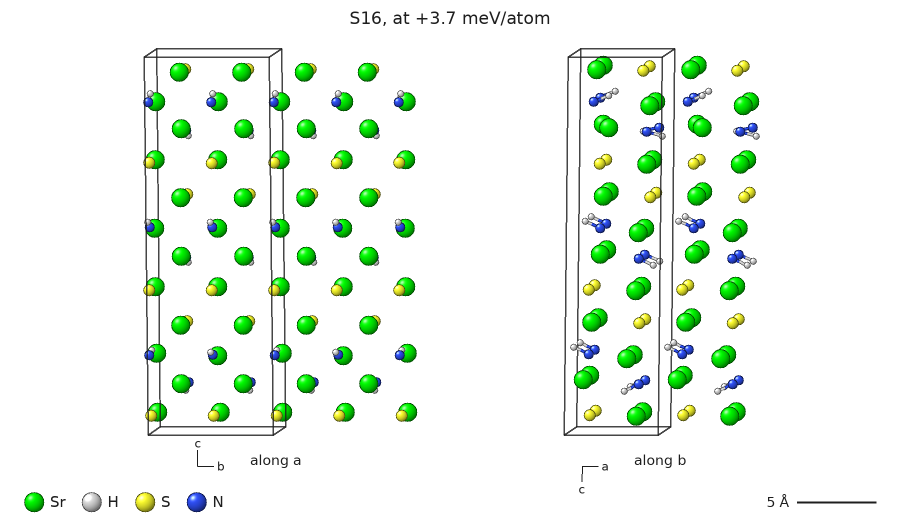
S16, at +3.7 meV/atom, seen along a (left) and along b (right), with its conventional cell outlined. The bonds of Sr are left out.

S17, with 60 atoms in the cell that was calculated:
Pm; a 5.981, b 8.016, c 24.084, α 90.0, β 92.6, γ 90.0
Sr 1b 0.037 0.500 0.951
Sr 2c 0.494 0.750 0.708
Sr 1b 0.107 0.500 0.800
Sr 2c 0.618 0.750 0.860
Sr 1b 0.978 0.500 0.619
Sr 2c 0.556 0.750 0.375
Sr 1b 0.981 0.500 0.465
Sr 2c 0.554 0.750 0.528
Sr 1b 0.044 0.500 0.285
Sr 2c 0.554 0.750 0.041
Sr 1b 0.011 0.500 0.129
Sr 2c 0.618 0.752 0.196
Sr 1a 0.041 0.000 0.951
Sr 1a 0.107 0.000 0.799
Sr 1a 0.978 0.000 0.619
Sr 1a 0.981 0.000 0.465
Sr 1a 0.043 0.000 0.285
Sr 1a 0.134 0.000 0.132
H 1b 0.666 0.500 0.769
H 2c 0.188 0.748 0.891
H 1b 0.410 0.500 0.435
H 2c 0.124 0.750 0.558
H 1b 0.433 0.500 0.111
H 2c 0.189 0.745 0.223
H 1a 0.666 0.000 0.769
H 1a 0.410 0.000 0.435
H 1a 0.703 0.000 0.110
S 2c 0.992 0.750 0.711
S 1b 0.534 0.500 0.949
S 2c 0.060 0.750 0.377
S 1b 0.474 0.500 0.616
S 2c 0.055 0.752 0.042
S 1b 0.540 0.500 0.283
S 1a 0.539 0.000 0.949
S 1a 0.474 0.000 0.616
S 1a 0.539 0.000 0.283
N 1b 0.512 0.500 0.787
N 2c 0.028 0.750 0.873
N 1b 0.571 0.500 0.453
N 2c 0.963 0.750 0.541
N 1b 0.604 0.500 0.120
N 2c 0.027 0.751 0.206
N 1a 0.512 0.000 0.787
N 1a 0.571 0.000 0.453
N 1a 0.538 0.000 0.121
Sr has 5 or 6 S/N at 2.43–3.01 Å; H has 1 N at 1.03 Å.
Volume 19.22 Å³/atom. Energy +3.7 meV/atom.
By those neighbours, the Sr polyhedra share corners and edges with one another and form a three-dimensional network; no two H share an anion. All the bonds between cations and anions together form a three-dimensional network.

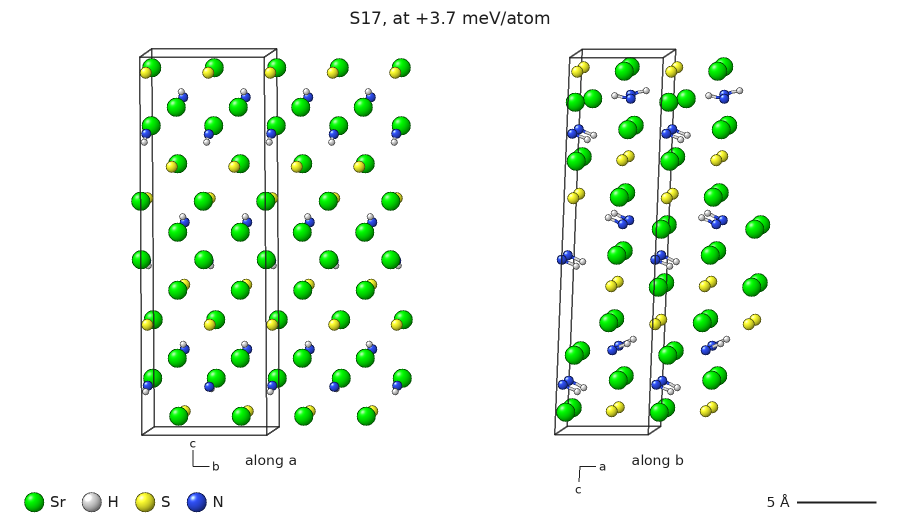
S17, at +3.7 meV/atom, seen along a (left) and along b (right), with its conventional cell outlined. The bonds of Sr are left out.

S18, with 40 atoms in the cell that was calculated:
Cm; a 32.081, b 8.003, c 5.982, α 90.0, β 91.2, γ 90.0
Sr 4b 0.343 0.750 0.228
Sr 2a 0.411 0.500 0.738
Sr 2a 0.160 0.000 0.763
Sr 4b 0.093 0.750 0.258
Sr 4b 0.479 0.250 0.339
Sr 4b 0.227 0.752 0.178
Sr 2a 0.025 0.000 0.845
Sr 2a 0.275 0.000 0.657
Sr 2a 0.411 0.000 0.735
Sr 2a 0.160 0.500 0.761
Sr 2a 0.025 0.500 0.845
Sr 2a 0.277 0.500 0.779
H 4b 0.207 0.745 0.610
H 4b 0.456 0.249 0.901
H 2a 0.291 0.000 0.086
H 2a 0.047 0.000 0.412
H 2a 0.290 0.500 0.355
H 2a 0.047 0.500 0.413
S 2a 0.412 0.500 0.237
S 2a 0.161 0.000 0.267
S 4b 0.091 0.750 0.755
S 4b 0.342 0.752 0.727
S 2a 0.413 0.000 0.232
S 2a 0.162 0.500 0.265
N 4b 0.219 0.751 0.771
N 4b 0.470 0.250 0.746
N 2a 0.283 0.000 0.252
N 2a 0.034 0.000 0.253
N 2a 0.284 0.500 0.185
N 2a 0.034 0.500 0.254
Sr has 5 or 6 S/N at 2.43–3.02 Å; H has 1 N at 1.03 Å.
Volume 19.19 Å³/atom. Energy +4.2 meV/atom.

S19, with 40 atoms in the cell that was calculated:
Pm; a 5.982, b 8.003, c 16.041, α 90.0, β 91.2, γ 90.0
Sr 1b 0.817 0.500 0.477
Sr 2c 0.327 0.750 0.070
Sr 2c 0.295 0.748 0.573
Sr 1b 0.741 0.500 0.206
Sr 2c 0.219 0.750 0.842
Sr 2c 0.245 0.750 0.341
Sr 1b 0.822 0.500 0.978
Sr 1b 0.711 0.500 0.707
Sr 1a 0.694 0.000 0.474
Sr 1a 0.822 0.000 0.978
Sr 1a 0.738 0.000 0.206
Sr 1a 0.713 0.000 0.707
H 2c 0.894 0.752 0.115
H 1b 0.388 0.500 0.444
H 2c 0.863 0.755 0.614
H 1b 0.384 0.500 0.933
H 1a 0.118 0.000 0.447
H 1a 0.384 0.000 0.933
S 2c 0.746 0.748 0.343
S 1b 0.239 0.500 0.202
S 2c 0.716 0.750 0.845
S 1b 0.207 0.500 0.705
S 1a 0.235 0.000 0.202
S 1a 0.209 0.000 0.704
N 2c 0.736 0.750 0.088
N 1b 0.222 0.500 0.461
N 2c 0.703 0.749 0.588
N 1b 0.228 0.500 0.959
N 1a 0.288 0.000 0.459
N 1a 0.228 0.000 0.959
Sr has 5 or 6 S/N at 2.43–3.02 Å; H has 1 N at 1.03 Å.
Volume 19.19 Å³/atom. Energy +4.2 meV/atom.

S20, with 60 atoms in the cell that was calculated:
Pm; a 5.988, b 4.006, c 47.951, α 90.0, β 90.2, γ 90.0
Sr 1b 0.752 0.500 0.020
Sr 1a 0.176 0.000 0.315
Sr 1a 0.256 0.000 0.141
Sr 1b 0.752 0.500 0.189
Sr 1b 0.760 0.500 0.270
Sr 1b 0.847 0.500 0.096
Sr 1a 0.187 0.000 0.229
Sr 1a 0.348 0.000 0.065
Sr 1b 0.730 0.500 0.352
Sr 1a 0.238 0.000 0.642
Sr 1a 0.237 0.000 0.476
Sr 1b 0.736 0.500 0.520
Sr 1b 0.638 0.500 0.596
Sr 1b 0.840 0.500 0.429
Sr 1a 0.137 0.000 0.566
Sr 1a 0.343 0.000 0.402
Sr 1b 0.741 0.500 0.686
Sr 1a 0.248 0.000 0.975
Sr 1a 0.245 0.000 0.809
Sr 1b 0.744 0.500 0.853
Sr 1b 0.649 0.500 0.929
Sr 1b 0.842 0.500 0.763
Sr 1a 0.148 0.000 0.899
Sr 1a 0.341 0.000 0.733
H 1b 0.413 0.500 0.111
H 1a 0.612 0.000 0.306
H 1a 0.912 0.000 0.051
H 1a 0.619 0.000 0.231
H 1b 0.402 0.500 0.447
H 1b 0.075 0.500 0.612
H 1a 0.899 0.000 0.384
H 1a 0.574 0.000 0.550
H 1b 0.406 0.500 0.778
H 1b 0.086 0.500 0.945
H 1a 0.904 0.000 0.717
H 1a 0.585 0.000 0.883
S 1b 0.269 0.500 0.272
S 1a 0.754 0.000 0.141
S 1b 0.257 0.500 0.186
S 1b 0.249 0.500 0.021
S 1a 0.740 0.000 0.640
S 1a 0.735 0.000 0.474
S 1b 0.238 0.500 0.522
S 1b 0.232 0.500 0.358
S 1a 0.750 0.000 0.974
S 1a 0.743 0.000 0.807
S 1b 0.247 0.500 0.855
S 1b 0.239 0.500 0.689
N 1b 0.256 0.500 0.102
N 1a 0.779 0.000 0.311
N 1a 0.754 0.000 0.059
N 1a 0.790 0.000 0.229
N 1b 0.246 0.500 0.437
N 1b 0.232 0.500 0.603
N 1a 0.743 0.000 0.393
N 1a 0.732 0.000 0.559
N 1b 0.248 0.500 0.769
N 1b 0.243 0.500 0.936
N 1a 0.747 0.000 0.726
N 1a 0.742 0.000 0.892
Sr has 5 or 6 S/N at 2.37–3.05 Å; H has 1 N at 1.03 Å.
Volume 19.17 Å³/atom. Energy +4.4 meV/atom.

S21, with 60 atoms in the cell that was calculated:
P1; a 4.005, b 5.987, c 47.959, α 90.2, β 90.0, γ 90.0
Sr 0.132 0.162 0.020
Sr 0.632 0.585 0.315
Sr 0.632 0.667 0.141
Sr 0.131 0.163 0.189
Sr 0.131 0.168 0.271
Sr 0.132 0.257 0.097
Sr 0.632 0.596 0.229
Sr 0.632 0.758 0.066
Sr 0.132 0.137 0.352
Sr 0.633 0.648 0.643
Sr 0.633 0.642 0.477
Sr 0.133 0.143 0.520
Sr 0.133 0.047 0.597
Sr 0.133 0.037 0.430
Sr 0.633 0.546 0.567
Sr 0.632 0.533 0.402
Sr 0.133 0.152 0.687
Sr 0.632 0.660 0.976
Sr 0.632 0.655 0.809
Sr 0.132 0.157 0.853
Sr 0.132 0.256 0.930
Sr 0.133 0.252 0.763
Sr 0.632 0.755 0.900
Sr 0.633 0.751 0.733
H 0.132 0.823 0.112
H 0.631 0.021 0.306
H 0.632 0.322 0.051
H 0.631 0.028 0.230
H 0.133 0.477 0.447
H 0.133 0.485 0.613
H 0.632 0.975 0.384
H 0.633 0.983 0.551
H 0.133 0.816 0.779
H 0.132 0.820 0.945
H 0.633 0.314 0.717
H 0.633 0.318 0.884
S 0.132 0.677 0.272
S 0.631 0.165 0.142
S 0.132 0.668 0.187
S 0.132 0.659 0.022
S 0.633 0.150 0.641
S 0.633 0.144 0.474
S 0.133 0.646 0.523
S 0.132 0.644 0.358
S 0.632 0.158 0.974
S 0.633 0.153 0.807
S 0.132 0.654 0.855
S 0.133 0.649 0.689
N 0.132 0.667 0.102
N 0.632 0.187 0.312
N 0.632 0.165 0.060
N 0.631 0.200 0.229
N 0.133 0.632 0.438
N 0.133 0.642 0.604
N 0.632 0.133 0.393
N 0.633 0.140 0.560
N 0.133 0.658 0.770
N 0.132 0.663 0.936
N 0.633 0.157 0.726
N 0.632 0.161 0.893
Sr has 5 or 6 S/N at 2.37–3.05 Å; H has 1 N at 1.03 Å.
Volume 19.17 Å³/atom. Energy +4.5 meV/atom.

S22, with 20 atoms in the cell that was calculated:
P21/m; a 5.945, b 4.015, c 16.018, α 90.0, β 91.0, γ 90.0
Sr 2e 0.747 0.750 0.931
Sr 2e 0.832 0.750 0.660
Sr 2e 0.327 0.250 0.569
Sr 2e 0.758 0.750 0.203
H 2e 0.400 0.750 0.707
H 2e 0.116 0.750 0.487
S 2e 0.739 0.250 0.793
S 2e 0.753 0.250 0.066
N 2e 0.254 0.750 0.449
N 2e 0.242 0.750 0.679
Sr has 5 or 6 S/N at 2.45–2.99 Å; H has 1 N at 1.03 Å.
Volume 19.11 Å³/atom. Energy +4.9 meV/atom.

S23, with 60 atoms in the cell that was calculated:
Pm; a 5.993, b 4.012, c 48.041, α 90.0, β 92.0, γ 90.0
Sr 1a 0.569 0.000 0.687
Sr 1b 0.950 0.500 0.982
Sr 1b 0.988 0.500 0.808
Sr 1a 0.495 0.000 0.856
Sr 1a 0.522 0.000 0.938
Sr 1a 0.563 0.000 0.764
Sr 1b 0.939 0.500 0.896
Sr 1b 0.990 0.500 0.732
Sr 1a 0.513 0.000 0.019
Sr 1b 0.096 0.500 0.309
Sr 1b 0.053 0.500 0.143
Sr 1a 0.563 0.000 0.187
Sr 1a 0.484 0.000 0.263
Sr 1a 0.644 0.000 0.096
Sr 1b 0.976 0.500 0.233
Sr 1b 0.139 0.500 0.068
Sr 1a 0.610 0.000 0.353
Sr 1b 0.060 0.500 0.642
Sr 1b 0.143 0.500 0.475
Sr 1a 0.652 0.000 0.519
Sr 1a 0.641 0.000 0.596
Sr 1a 0.729 0.000 0.429
Sr 1b 0.071 0.500 0.565
Sr 1b 0.221 0.500 0.399
H 1a 0.133 0.000 0.778
H 1b 0.384 0.500 0.973
H 1b 0.421 0.500 0.718
H 1b 0.372 0.500 0.898
H 1a 0.210 0.000 0.114
H 1a 0.926 0.000 0.279
H 1b 0.691 0.500 0.051
H 1b 0.409 0.500 0.217
H 1a 0.296 0.000 0.445
H 1a 0.209 0.000 0.611
H 1b 0.779 0.500 0.383
H 1b 0.503 0.500 0.550
S 1a 0.032 0.000 0.939
S 1b 0.485 0.500 0.809
S 1a 0.000 0.000 0.854
S 1a 0.073 0.000 0.688
S 1b 0.597 0.500 0.307
S 1b 0.551 0.500 0.141
S 1a 0.066 0.000 0.189
S 1a 0.017 0.000 0.025
S 1b 0.557 0.500 0.641
S 1b 0.641 0.500 0.473
S 1a 0.156 0.000 0.521
S 1a 0.108 0.000 0.355
N 1a 0.974 0.000 0.769
N 1b 0.552 0.500 0.978
N 1b 0.582 0.500 0.726
N 1b 0.543 0.500 0.896
N 1a 0.051 0.000 0.104
N 1a 0.080 0.000 0.270
N 1b 0.537 0.500 0.060
N 1b 0.569 0.500 0.226
N 1a 0.137 0.000 0.436
N 1a 0.049 0.000 0.603
N 1b 0.625 0.500 0.392
N 1b 0.663 0.500 0.559
Sr has 5 or 6 S/N at 2.37–3.05 Å; H has 1 N at 1.03 Å.
Volume 19.24 Å³/atom. Energy +5.1 meV/atom.

S24, with 60 atoms in the cell that was calculated:
Pm; a 5.992, b 4.013, c 48.006, α 90.0, β 90.3, γ 90.0
Sr 1b 0.525 0.500 0.980
Sr 1a 0.985 0.000 0.685
Sr 1a 0.901 0.000 0.859
Sr 1b 0.393 0.500 0.811
Sr 1b 0.397 0.500 0.730
Sr 1b 0.492 0.500 0.903
Sr 1a 0.823 0.000 0.771
Sr 1a 0.931 0.000 0.935
Sr 1b 0.431 0.500 0.648
Sr 1a 0.910 0.000 0.358
Sr 1a 0.918 0.000 0.524
Sr 1b 0.415 0.500 0.480
Sr 1b 0.313 0.500 0.404
Sr 1b 0.317 0.500 0.571
Sr 1a 0.814 0.000 0.434
Sr 1a 0.816 0.000 0.599
Sr 1b 0.411 0.500 0.314
Sr 1a 0.028 0.000 0.025
Sr 1a 0.907 0.000 0.192
Sr 1b 0.406 0.500 0.148
Sr 1b 0.436 0.500 0.071
Sr 1b 0.506 0.500 0.238
Sr 1a 0.999 0.000 0.102
Sr 1a 0.007 0.000 0.268
H 1b 0.058 0.500 0.889
H 1a 0.548 0.000 0.695
H 1a 0.366 0.000 0.950
H 1a 0.256 0.000 0.769
H 1b 0.755 0.500 0.554
H 1b 0.750 0.500 0.388
H 1a 0.260 0.000 0.616
H 1a 0.252 0.000 0.450
H 1b 0.069 0.500 0.222
H 1b 0.872 0.500 0.056
H 1a 0.571 0.000 0.284
H 1a 0.563 0.000 0.117
S 1b 0.897 0.500 0.728
S 1a 0.398 0.000 0.858
S 1b 0.898 0.500 0.814
S 1b 0.029 0.500 0.979
S 1a 0.412 0.000 0.360
S 1a 0.420 0.000 0.526
S 1b 0.918 0.500 0.478
S 1b 0.928 0.500 0.642
S 1a 0.531 0.000 0.027
S 1a 0.405 0.000 0.194
S 1b 0.903 0.500 0.146
S 1b 0.908 0.500 0.312
N 1b 0.901 0.500 0.898
N 1a 0.382 0.000 0.689
N 1a 0.524 0.000 0.941
N 1a 0.427 0.000 0.771
N 1b 0.911 0.500 0.563
N 1b 0.907 0.500 0.397
N 1a 0.416 0.000 0.607
N 1a 0.409 0.000 0.441
N 1b 0.912 0.500 0.231
N 1b 0.030 0.500 0.064
N 1a 0.414 0.000 0.275
N 1a 0.405 0.000 0.108
Sr has 5 or 6 S/N at 2.37–3.03 Å; H has 1 N at 1.03 Å.
Volume 19.24 Å³/atom. Energy +5.1 meV/atom.

S25, with 60 atoms in the cell that was calculated:
Pm; a 5.992, b 4.013, c 48.010, α 90.0, β 90.2, γ 90.0
Sr 1a 0.308 0.000 0.981
Sr 1b 0.892 0.500 0.686
Sr 1b 0.803 0.500 0.860
Sr 1a 0.299 0.000 0.812
Sr 1a 0.304 0.000 0.731
Sr 1a 0.213 0.000 0.904
Sr 1b 0.730 0.500 0.772
Sr 1b 0.712 0.500 0.935
Sr 1a 0.339 0.000 0.649
Sr 1b 0.691 0.500 0.358
Sr 1b 0.828 0.500 0.525
Sr 1a 0.325 0.000 0.481
Sr 1a 0.288 0.000 0.404
Sr 1a 0.226 0.000 0.572
Sr 1b 0.728 0.500 0.435
Sr 1b 0.724 0.500 0.600
Sr 1a 0.190 0.000 0.314
Sr 1b 0.809 0.500 0.025
Sr 1b 0.687 0.500 0.192
Sr 1a 0.186 0.000 0.148
Sr 1a 0.217 0.000 0.071
Sr 1a 0.286 0.000 0.238
Sr 1b 0.779 0.500 0.102
Sr 1b 0.786 0.500 0.268
H 1a 0.648 0.000 0.889
H 1b 0.456 0.500 0.696
H 1b 0.148 0.500 0.950
H 1b 0.162 0.500 0.771
H 1a 0.665 0.000 0.555
H 1a 0.851 0.000 0.389
H 1b 0.168 0.500 0.618
H 1b 0.165 0.500 0.451
H 1a 0.848 0.000 0.223
H 1a 0.652 0.000 0.056
H 1b 0.350 0.500 0.284
H 1b 0.343 0.500 0.117
S 1a 0.804 0.000 0.729
S 1b 0.306 0.500 0.859
S 1a 0.805 0.000 0.815
S 1a 0.811 0.000 0.979
S 1b 0.188 0.500 0.360
S 1b 0.330 0.500 0.528
S 1a 0.829 0.000 0.479
S 1a 0.836 0.000 0.643
S 1b 0.313 0.500 0.027
S 1b 0.184 0.500 0.194
S 1a 0.682 0.000 0.146
S 1a 0.687 0.000 0.312
N 1a 0.804 0.000 0.899
N 1b 0.290 0.500 0.690
N 1b 0.306 0.500 0.941
N 1b 0.334 0.500 0.772
N 1a 0.821 0.000 0.564
N 1a 0.693 0.000 0.398
N 1b 0.324 0.500 0.608
N 1b 0.323 0.500 0.442
N 1a 0.691 0.000 0.232
N 1a 0.810 0.000 0.065
N 1b 0.193 0.500 0.275
N 1b 0.185 0.500 0.109
Sr has 5 or 6 S/N at 2.37–3.03 Å; H has 1 N at 1.03 Å.
Volume 19.24 Å³/atom. Energy +5.2 meV/atom.

S26, with 60 atoms in the cell that was calculated:
Cm; a 11.932, b 24.071, c 9.963, α 90.0, β 126.8, γ 90.0
Sr 4b 0.354 0.917 0.581
Sr 2a 0.023 0.000 0.393
Sr 4b 0.168 0.916 0.121
Sr 2a 0.285 0.000 0.854
Sr 4b 0.345 0.587 0.582
Sr 4b 0.508 0.666 0.398
Sr 4b 0.170 0.581 0.132
Sr 4b 0.785 0.666 0.855
Sr 4b 0.349 0.751 0.580
Sr 4b 0.507 0.833 0.398
Sr 4b 0.168 0.750 0.123
Sr 4b 0.784 0.833 0.857
Sr 2a 0.516 0.000 0.392
Sr 2a 0.783 0.000 0.854
H 2a 0.878 0.000 0.491
H 4b 0.614 0.916 0.678
H 4b 0.177 0.667 0.302
H 4b 0.610 0.582 0.663
H 4b 0.178 0.833 0.304
H 4b 0.613 0.749 0.674
H 2a 0.179 0.000 0.292
S 4b 0.421 0.916 0.129
S 2a 0.027 0.000 0.839
S 4b 0.423 0.584 0.129
S 4b 0.531 0.668 0.846
S 4b 0.424 0.750 0.133
S 4b 0.532 0.834 0.850
S 2a 0.533 0.000 0.851
N 2a 0.790 0.000 0.367
N 4b 0.662 0.916 0.619
N 4b 0.284 0.667 0.361
N 4b 0.668 0.583 0.617
N 4b 0.284 0.833 0.358
N 4b 0.664 0.750 0.619
N 2a 0.287 0.000 0.359
Sr has 5 or 6 S/N at 2.43–3.05 Å; H has 1 N at 1.03–1.04 Å.
Volume 19.10 Å³/atom. Energy +5.2 meV/atom.

S27, with 60 atoms in the cell that was calculated:
P1; a 4.012, b 5.992, c 48.012, α 90.0, β 90.0, γ 90.0
Sr 0.300 0.155 0.980
Sr 0.800 0.739 0.685
Sr 0.800 0.653 0.859
Sr 0.300 0.158 0.811
Sr 0.300 0.155 0.730
Sr 0.300 0.061 0.903
Sr 0.800 0.726 0.771
Sr 0.800 0.560 0.934
Sr 0.300 0.185 0.648
Sr 0.801 0.531 0.357
Sr 0.800 0.531 0.523
Sr 0.300 0.031 0.479
Sr 0.301 0.130 0.403
Sr 0.300 0.131 0.570
Sr 0.801 0.630 0.433
Sr 0.800 0.575 0.599
Sr 0.301 0.028 0.313
Sr 0.800 0.655 0.024
Sr 0.800 0.527 0.191
Sr 0.300 0.030 0.147
Sr 0.300 0.062 0.070
Sr 0.300 0.929 0.237
Sr 0.800 0.623 0.101
Sr 0.801 0.430 0.267
H 0.300 0.496 0.888
H 0.800 0.302 0.694
H 0.800 0.996 0.949
H 0.801 0.294 0.770
H 0.300 0.693 0.553
H 0.302 0.693 0.387
H 0.800 0.018 0.616
H 0.801 0.193 0.449
H 0.300 0.366 0.221
H 0.300 0.498 0.055
H 0.800 0.867 0.283
H 0.800 0.187 0.116
S 0.300 0.645 0.728
S 0.800 0.155 0.858
S 0.300 0.653 0.814
S 0.300 0.658 0.978
S 0.801 0.029 0.359
S 0.800 0.028 0.526
S 0.300 0.528 0.477
S 0.300 0.684 0.642
S 0.800 0.158 0.026
S 0.800 0.029 0.193
S 0.300 0.526 0.145
S 0.301 0.531 0.311
N 0.300 0.652 0.898
N 0.800 0.136 0.689
N 0.800 0.153 0.940
N 0.800 0.122 0.771
N 0.300 0.536 0.562
N 0.301 0.536 0.396
N 0.800 0.174 0.607
N 0.801 0.036 0.440
N 0.300 0.523 0.230
N 0.300 0.655 0.063
N 0.801 0.024 0.274
N 0.800 0.029 0.108
Sr has 5 or 6 S/N at 2.37–3.05 Å; H has 1 N at 1.03 Å.
Volume 19.24 Å³/atom. Energy +5.3 meV/atom.

S139, with 20 atoms in the cell that was calculated:
P21/c; a 8.076, b 6.035, c 7.964, α 90.0, β 90.6, γ 90.0
Sr 4e 0.896 0.818 0.134
Sr 4e 0.640 0.256 0.372
H 4e 0.138 0.885 0.400
S 4e 0.633 0.743 0.881
N 4e 0.122 0.718 0.377
Sr has 5 or 6 S/N at 2.42–3.03 Å; H has 1 N at 1.03 Å.
Volume 19.41 Å³/atom. Energy +10.0 meV/atom.
By those neighbours, the Sr polyhedra share corners and edges with one another and form a three-dimensional network; no two H share an anion. All the bonds between cations and anions together form a three-dimensional network.

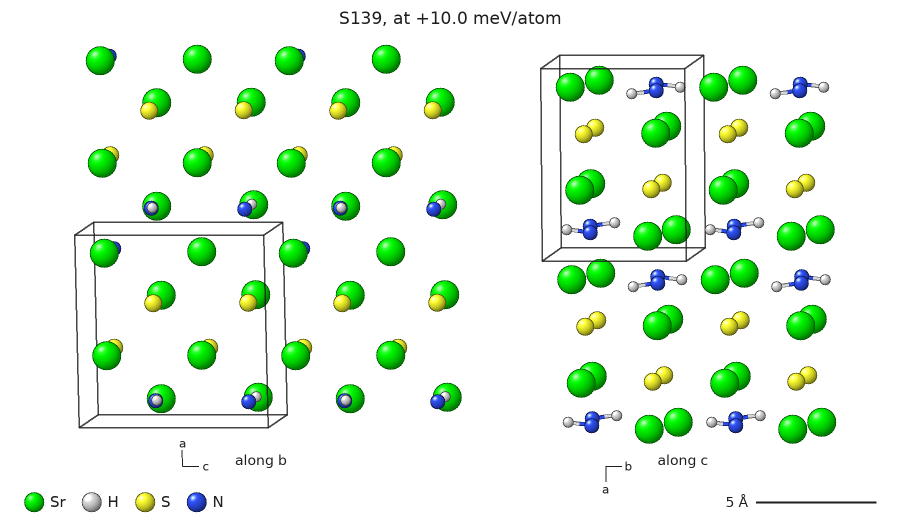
S139, at +10.0 meV/atom, seen along b (left) and along c (right), with its conventional cell outlined. The bonds of Sr are left out.

S153, with 20 atoms in the cell that was calculated:
P1; a 6.036, b 7.965, c 8.968, α 115.8, β 90.0, γ 90.0
Sr 0.505 0.198 0.640
Sr 0.068 0.563 0.895
Sr 0.005 0.802 0.360
Sr 0.568 0.437 0.105
Sr 0.432 0.937 0.105
Sr 0.995 0.302 0.360
Sr 0.932 0.064 0.895
Sr 0.495 0.698 0.640
H 0.136 0.421 0.138
H 0.364 0.079 0.863
H 0.636 0.579 0.863
H 0.864 0.920 0.136
S 0.996 0.686 0.633
S 0.496 0.314 0.367
S 0.004 0.186 0.633
S 0.504 0.814 0.367
N 0.468 0.566 0.878
N 0.032 0.934 0.122
N 0.968 0.434 0.122
N 0.532 0.066 0.878
Sr has 5 or 6 S/N at 2.42–3.02 Å; H has 1 N at 1.03 Å.
Volume 19.41 Å³/atom. Energy +10.4 meV/atom.
By those neighbours, the Sr polyhedra share corners and edges with one another and form a three-dimensional network; no two H share an anion. All the bonds between cations and anions together form a three-dimensional network.

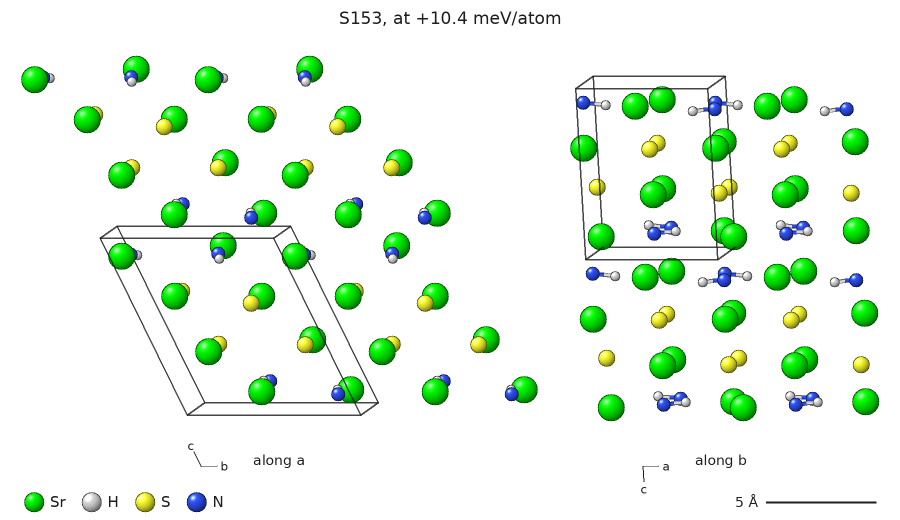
S153, at +10.4 meV/atom, seen along a (left) and along b (right), with its conventional cell outlined. The bonds of Sr are left out.

S324, with 20 atoms in the cell that was calculated:
P1; a 6.915, b 7.161, c 8.302, α 90.8, β 107.5, γ 98.1
Sr 0.022 0.026 0.718
Sr 0.996 0.449 0.483
Sr 0.997 0.996 0.230
Sr 0.987 0.480 0.926
Sr 0.495 0.695 0.837
Sr 0.474 0.665 0.350
Sr 0.493 0.224 0.116
Sr 0.512 0.234 0.564
H 0.791 0.694 0.657
H 0.694 0.000 0.379
H 0.131 0.373 0.228
H 0.366 0.307 0.802
S 0.248 0.846 0.533
S 0.248 0.847 0.034
S 0.762 0.596 0.163
S 0.735 0.100 0.900
N 0.264 0.332 0.303
N 0.720 0.554 0.642
N 0.775 0.135 0.415
N 0.231 0.360 0.793
Sr has 5 or 6 S/N at 2.49–3.08 Å; H has 1 N at 1.03–1.04 Å.
Volume 19.38 Å³/atom. Energy +16.2 meV/atom.
By those neighbours, the Sr polyhedra share corners and edges with one another and form a three-dimensional network; no two H share an anion. All the bonds between cations and anions together form a three-dimensional network.

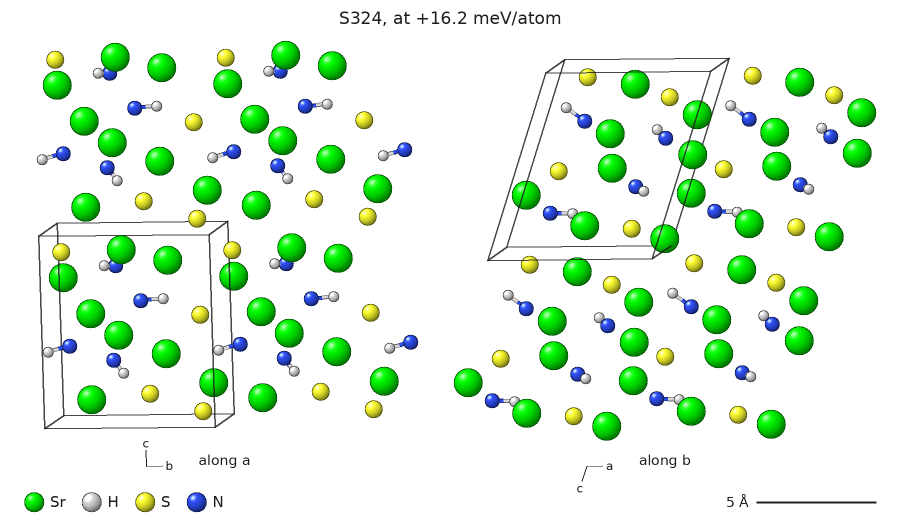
S324, at +16.2 meV/atom, seen along a (left) and along b (right), with its conventional cell outlined. The bonds of Sr are left out.

The lowest state's formation energy from the elements is -1.440 eV per atom. It lies at +8.5 meV/atom against the lowest mixture of the competing phases that were tried. At 0 K in this potential, Sr2HSN is unstable against decomposition into SrS and SrHN. In this potential, at 100, 200, 300, 450, 600, 750 and 900 K Sr2HSN is unstable, and would split into SrHN and SrS.
